# The statistical mechanics of ZnSb12O19

The nominal charges in ZnSb12O19 are Zn +2, Sb +3 and O -2. This works out the orderings within each of its polymorphs, which polymorph is lowest at each temperature, and whether it would split into other compounds. These energies come from a learned interatomic potential, not from DFT, and are for static structures at zero pressure. Heights are in meV per atom above the lowest state that the search found. A structure is given by its space group, its conventional cell in Å and degrees, and one atom of each site, with its Wyckoff position and fractional coordinates. Wave vectors and meshes refer to the primitive cell that was calculated, which isn't always the one printed. An atom's neighbours are those within 1.2 times the distance of its nearest, with each distance scaled by the two atoms' covalent radii, and any within the sum of those radii.

## Exchanges

The energy in eV to exchange two atoms and relax, from the cheapest to the dearest exchange tried:
In S1, in a cell of 64 atoms: Zn with Sb, 0.71 to 2.02.
In S2, in a cell of 64 atoms: Zn with Sb, 0.60 to 1.38.
In S4, in a cell of 64 atoms: Zn with Sb, 0.75 to 1.61.
In S5, in a cell of 64 atoms: Zn with Sb, 0.60 to 1.59.
In S6, in a cell of 64 atoms: Zn with Sb, 0.60 to 1.63.
In S98, in a cell of 64 atoms: Zn with Sb, 0.49 to 1.70.
In S123, in a cell of 64 atoms: Zn with Sb, -0.20 to 1.32.
In S144, in a cell of 64 atoms: Zn with Sb, 1.32 to 2.18.
In S163, in a cell of 64 atoms: Zn with Sb, 0.85 to 1.84.
In S175, in a cell of 64 atoms: Zn with Sb, -0.52 to 0.71.
In S191, in a cell of 64 atoms: Zn with Sb, -0.07 to 1.10.
In S203, in a cell of 64 atoms: Zn with Sb, -0.04 to 1.46.

## Framework F1

Framework F1 was taken from state S6. In its cell of 64 atoms, Zn and Sb share sites, which gives 325 arrangements. With the shared sites taken as alike it has space group P1, and 1 symmetry operations map the cell on itself. Symmetry leaves 325 distinct ones, and all were relaxed. In 5 the atoms left the framework as they relaxed.

At 300 K, kT = 0.02585 eV. For F1, the 10 largest terms g exp(−ΔE/kT), with ΔE in eV for the cell of 64 atoms above its lowest ordering, and g the number of arrangements that an ordering stands for:
1 × exp(−0.0000/0.02585) = 1
1 × exp(−0.0748/0.02585) = 0.05549
1 × exp(−0.1564/0.02585) = 0.002363
1 × exp(−0.2948/0.02585) = 1.114e-05
1 × exp(−0.3795/0.02585) = 4.211e-07
1 × exp(−0.3871/0.02585) = 3.144e-07
1 × exp(−0.4584/0.02585) = 1.994e-08
1 × exp(−0.4659/0.02585) = 1.493e-08
1 × exp(−0.4800/0.02585) = 8.637e-09
1 × exp(−0.4929/0.02585) = 5.238e-09
The other 315 orderings add 6.824e-09.
Z = 1.058, so F = −kT ln Z = -0.0015 eV for the cell, or -0.02 meV/atom. The mean ΔE is 0.0043 eV, so S = ln Z + ⟨ΔE⟩/kT = 0.056 + 0.165 = 0.222 k for the cell, against ln 325 = 5.784 k for a random arrangement.

At 900 K, kT = 0.07756 eV. For F1, the 10 largest terms g exp(−ΔE/kT), with ΔE in eV for the cell of 64 atoms above its lowest ordering, and g the number of arrangements that an ordering stands for:
1 × exp(−0.0000/0.07756) = 1
1 × exp(−0.0748/0.07756) = 0.3814
1 × exp(−0.1564/0.07756) = 0.1332
1 × exp(−0.2948/0.07756) = 0.02233
1 × exp(−0.3795/0.07756) = 0.007495
1 × exp(−0.3871/0.07756) = 0.0068
1 × exp(−0.4584/0.07756) = 0.002712
1 × exp(−0.4659/0.07756) = 0.002462
1 × exp(−0.4800/0.07756) = 0.002052
1 × exp(−0.4929/0.07756) = 0.001737
The other 315 orderings add 0.007413.
Z = 1.568, so F = −kT ln Z = -0.0349 eV for the cell, or -0.54 meV/atom. The mean ΔE is 0.0447 eV, so S = ln Z + ⟨ΔE⟩/kT = 0.450 + 0.576 = 1.025 k for the cell, against ln 325 = 5.784 k for a random arrangement.

For F1 against temperature: the mean energy and the free energy of the arrangements (meV/atom above the lowest state, without vibrations), their entropy and heat capacity (k per atom), the lowest ordering's share, and the Warren–Cowley parameters of nearest shared sites (Zn-Sb), which are negative where unlike neighbours are commoner than by chance. Where the atoms' sizes differ much, that shell can miss the longer bonds, and since the parameters are normalised by the overall composition they can then pass their usual bounds. An ordering's symmetry copies count as arrangements here. A random arrangement's entropy is 0.090 k per atom.
100 K: E +2.8, F +2.8, S 0.000, C 0.000, lowest 100%, α -0.04
200 K: E +2.8, F +2.8, S 0.001, C 0.004, lowest 99%, α -0.04
300 K: E +2.9, F +2.8, S 0.003, C 0.008, lowest 95%, α -0.06
450 K: E +3.0, F +2.7, S 0.007, C 0.010, lowest 86%, α -0.09
600 K: E +3.2, F +2.6, S 0.010, C 0.012, lowest 78%, α -0.11
750 K: E +3.3, F +2.5, S 0.013, C 0.014, lowest 70%, α -0.13
900 K: E +3.5, F +2.3, S 0.016, C 0.018, lowest 64%, α -0.14
1050 K: E +3.8, F +2.1, S 0.019, C 0.024, lowest 58%, α -0.14
1200 K: E +4.1, F +1.8, S 0.023, C 0.031, lowest 52%, α -0.14
1500 K: E +5.1, F +1.1, S 0.031, C 0.045, lowest 42%, α -0.14
1800 K: E +6.4, F +0.2, S 0.040, C 0.055, lowest 33%, α -0.13

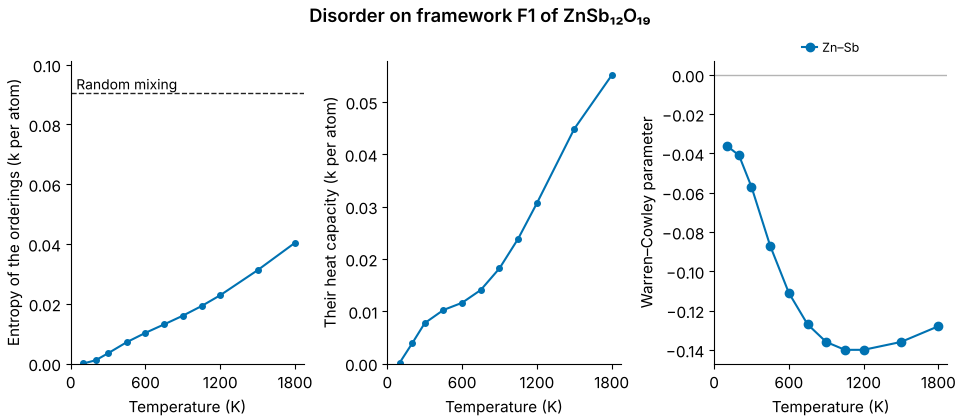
The orderings of framework F1 in equilibrium, without vibrations. Their entropy is 0.003 k per atom at 300 K and 0.016 at 900 K, against 0.090 for random mixing. A negative Warren–Cowley parameter means that unlike neighbours are commoner than by chance.

The lowest ordering of F1:
P1; a 9.472, b 9.663, c 12.294, α 73.2, β 75.7, γ 86.1
Zn 0.193 0.154 0.627
Zn 0.525 0.308 0.563
Sb 0.047 0.978 0.471
Sb 0.043 0.646 0.091
Sb 0.435 0.044 0.353
Sb 0.639 0.918 0.101
Sb 0.897 0.356 0.422
Sb 0.839 0.165 0.227
Sb 0.290 0.804 0.193
Sb 0.856 0.814 0.319
Sb 0.227 0.179 0.112
Sb 0.663 0.536 0.213
Sb 0.317 0.377 0.361
Sb 0.397 0.666 0.480
Sb 0.599 0.338 0.975
Sb 0.027 0.036 0.931
Sb 0.045 0.574 0.565
Sb 0.410 0.058 0.825
Sb 0.643 0.932 0.595
Sb 0.928 0.399 0.936
Sb 0.822 0.195 0.716
Sb 0.193 0.804 0.718
Sb 0.810 0.825 0.820
Sb 0.641 0.581 0.653
Sb 0.304 0.413 0.810
Sb 0.402 0.644 0.948
O 0.702 0.740 0.208
O 0.768 0.987 0.207
O 0.951 0.532 0.448
O 0.019 0.223 0.102
O 0.046 0.777 0.464
O 0.013 0.770 0.200
O 0.227 0.042 0.348
O 0.234 0.985 0.091
O 0.240 0.531 0.475
O 0.250 0.675 0.093
O 0.486 0.793 0.089
O 0.472 0.989 0.203
O 0.463 0.250 0.278
O 0.363 0.256 0.507
O 0.747 0.470 0.347
O 0.764 0.284 0.064
O 0.959 0.999 0.312
O 0.469 0.526 0.316
O 0.501 0.489 0.043
O 0.699 0.757 0.712
O 0.746 0.005 0.708
O 0.986 0.255 0.853
O 0.006 0.240 0.598
O 0.036 0.798 0.954
O 0.987 0.769 0.724
O 0.208 0.066 0.798
O 0.196 0.970 0.581
O 0.245 0.523 0.945
O 0.238 0.673 0.618
O 0.533 0.757 0.585
O 0.462 0.999 0.677
O 0.449 0.258 0.736
O 0.291 0.234 0.940
O 0.757 0.464 0.865
O 0.736 0.272 0.558
O 0.924 0.014 0.815
O 0.494 0.501 0.806
O 0.498 0.509 0.569
Zn has 4 O at 1.97–2.07 Å; Sb has 3 or 4 O at 1.90–2.30 Å (uncounted ones from 2.40).
Volume 16.31 Å³/atom. Energy +2.8 meV/atom.

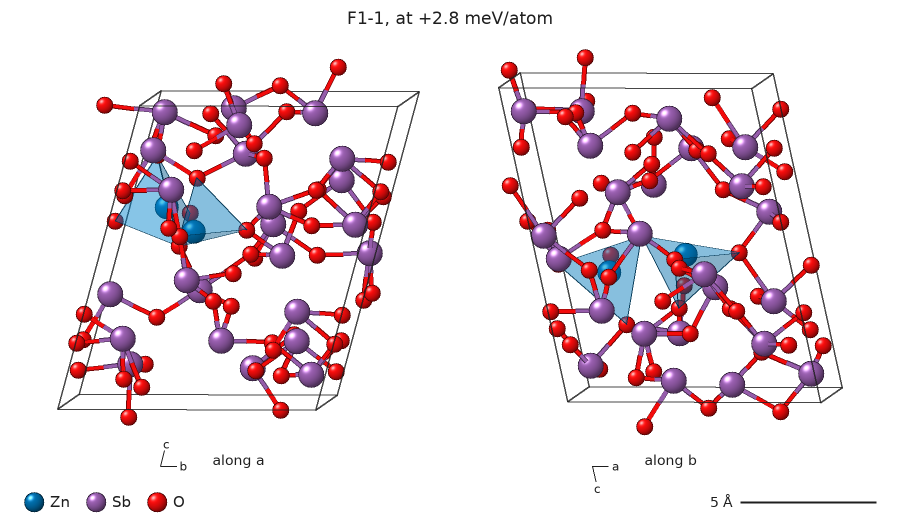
F1-1, at +2.8 meV/atom, seen along a (left) and along b (right), with its conventional cell outlined. Polyhedra are drawn round Zn.

The special quasirandom structure of F1, relaxed:
P1; a 9.615, b 9.783, c 12.205, α 73.5, β 74.1, γ 84.4
Zn 0.604 0.147 0.532
Zn 0.393 0.611 0.525
Sb 0.015 0.956 0.548
Sb 0.360 0.931 0.898
Sb 0.925 0.589 0.645
Sb 0.091 0.349 0.889
Sb 0.828 0.175 0.774
Sb 0.167 0.686 0.804
Sb 0.186 0.136 0.671
Sb 0.801 0.790 0.888
Sb 0.472 0.336 0.769
Sb 0.579 0.700 0.687
Sb 0.657 0.403 0.015
Sb 0.001 0.966 0.052
Sb 0.413 0.949 0.460
Sb 0.936 0.588 0.161
Sb 0.079 0.345 0.397
Sb 0.614 0.072 0.072
Sb 0.832 0.176 0.251
Sb 0.204 0.786 0.314
Sb 0.194 0.166 0.182
Sb 0.808 0.813 0.384
Sb 0.418 0.354 0.349
Sb 0.563 0.688 0.185
Sb 0.336 0.583 0.049
Sb 0.697 0.459 0.447
O 0.269 0.308 0.771
O 0.012 0.235 0.782
O 0.458 0.020 0.583
O 0.777 0.991 0.900
O 0.213 0.971 0.562
O 0.212 0.989 0.806
O 0.973 0.773 0.668
O 0.997 0.753 0.909
O 0.511 0.769 0.526
O 0.298 0.737 0.910
O 0.198 0.501 0.917
O 0.020 0.525 0.790
O 0.729 0.547 0.752
O 0.768 0.741 0.561
O 0.569 0.290 0.622
O 0.721 0.237 0.937
O 0.985 0.049 0.684
O 0.465 0.538 0.680
O 0.488 0.482 0.956
O 0.256 0.284 0.285
O 0.012 0.237 0.281
O 0.762 0.010 0.154
O 0.773 0.014 0.393
O 0.222 0.955 0.039
O 0.233 0.992 0.295
O 0.981 0.776 0.168
O 0.005 0.799 0.408
O 0.468 0.733 0.044
O 0.270 0.757 0.457
O 0.241 0.459 0.404
O 0.995 0.519 0.314
O 0.736 0.566 0.267
O 0.749 0.717 0.063
O 0.551 0.241 0.136
O 0.735 0.277 0.408
O 0.007 0.058 0.179
O 0.501 0.495 0.193
O 0.499 0.493 0.427
Zn has 3 or 4 O at 1.82–2.11 Å; Sb has 3 or 4 O at 1.91–2.36 Å (uncounted ones from 2.32).
Volume 16.54 Å³/atom. Energy +28.1 meV/atom.

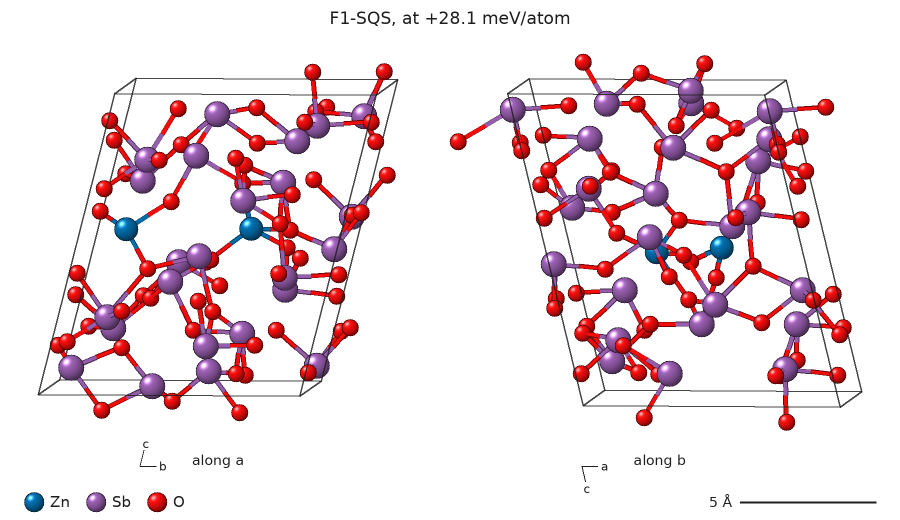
F1-SQS, at +28.1 meV/atom, seen along a (left) and along b (right), with its conventional cell outlined.

## Framework F2

Framework F2 was taken from state S98. In its cell of 64 atoms, Zn and Sb share sites, which gives 325 arrangements. With the shared sites taken as alike it has space group P1, and 1 symmetry operations map the cell on itself. Symmetry leaves 325 distinct ones, and all were relaxed. In 15 the atoms left the framework as they relaxed.

At 300 K, kT = 0.02585 eV. For F2, the 10 largest terms g exp(−ΔE/kT), with ΔE in eV for the cell of 64 atoms above its lowest ordering, and g the number of arrangements that an ordering stands for:
1 × exp(−0.0000/0.02585) = 1
1 × exp(−0.3055/0.02585) = 7.366e-06
1 × exp(−0.4905/0.02585) = 5.755e-09
1 × exp(−0.5398/0.02585) = 8.554e-10
1 × exp(−0.5601/0.02585) = 3.893e-10
1 × exp(−0.5881/0.02585) = 1.32e-10
1 × exp(−0.7412/0.02585) = 3.537e-13
1 × exp(−0.7795/0.02585) = 8.049e-14
1 × exp(−0.7871/0.02585) = 5.98e-14
1 × exp(−0.8284/0.02585) = 1.214e-14
The other 315 orderings add 1.665e-14.
Z = 1, so F = −kT ln Z = 0.0000 eV for the cell, or 0.00 meV/atom. The mean ΔE is 0.0000 eV, so S = ln Z + ⟨ΔE⟩/kT = 0.000 + 0.000 = 0.000 k for the cell, against ln 325 = 5.784 k for a random arrangement.

At 900 K, kT = 0.07756 eV. For F2, the 10 largest terms g exp(−ΔE/kT), with ΔE in eV for the cell of 64 atoms above its lowest ordering, and g the number of arrangements that an ordering stands for:
1 × exp(−0.0000/0.07756) = 1
1 × exp(−0.3055/0.07756) = 0.01946
1 × exp(−0.4905/0.07756) = 0.001792
1 × exp(−0.5398/0.07756) = 0.0009493
1 × exp(−0.5601/0.07756) = 0.0007302
1 × exp(−0.5881/0.07756) = 0.0005091
1 × exp(−0.7412/0.07756) = 7.072e-05
1 × exp(−0.7795/0.07756) = 4.318e-05
1 × exp(−0.7871/0.07756) = 3.91e-05
1 × exp(−0.8284/0.07756) = 2.298e-05
The other 315 orderings add 0.0001091.
Z = 1.024, so F = −kT ln Z = -0.0018 eV for the cell, or -0.03 meV/atom. The mean ΔE is 0.0081 eV, so S = ln Z + ⟨ΔE⟩/kT = 0.023 + 0.104 = 0.128 k for the cell, against ln 325 = 5.784 k for a random arrangement.

For F2 against temperature: the mean energy and the free energy of the arrangements (meV/atom above the lowest state, without vibrations), their entropy and heat capacity (k per atom), the lowest ordering's share, and the Warren–Cowley parameters of nearest shared sites (Zn-Sb), which are negative where unlike neighbours are commoner than by chance. Where the atoms' sizes differ much, that shell can miss the longer bonds, and since the parameters are normalised by the overall composition they can then pass their usual bounds. An ordering's symmetry copies count as arrangements here. A random arrangement's entropy is 0.090 k per atom.
100 K: E +9.5, F +9.5, S 0.000, C 0.000, lowest 100%, α -0.24
200 K: E +9.5, F +9.5, S 0.000, C 0.000, lowest 100%, α -0.24
300 K: E +9.5, F +9.5, S 0.000, C 0.000, lowest 100%, α -0.24
450 K: E +9.5, F +9.5, S 0.000, C 0.000, lowest 100%, α -0.24
600 K: E +9.5, F +9.5, S 0.000, C 0.002, lowest 100%, α -0.24
750 K: E +9.5, F +9.5, S 0.001, C 0.004, lowest 99%, α -0.24
900 K: E +9.6, F +9.4, S 0.002, C 0.008, lowest 98%, α -0.24
1050 K: E +9.7, F +9.4, S 0.004, C 0.013, lowest 96%, α -0.25
1200 K: E +9.9, F +9.3, S 0.006, C 0.018, lowest 93%, α -0.25
1500 K: E +10.6, F +9.1, S 0.011, C 0.033, lowest 85%, α -0.25
1800 K: E +11.7, F +8.7, S 0.019, C 0.049, lowest 74%, α -0.25

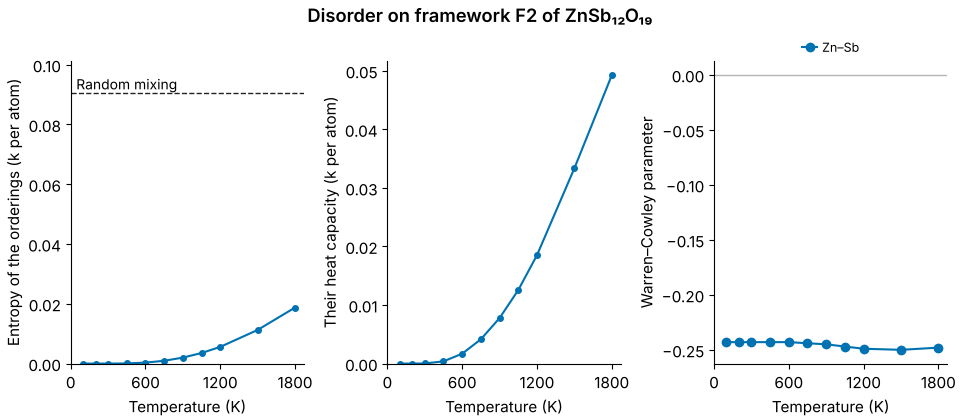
The orderings of framework F2 in equilibrium, without vibrations. Their entropy is 0.000 k per atom at 300 K and 0.002 at 900 K, against 0.090 for random mixing. A negative Warren–Cowley parameter means that unlike neighbours are commoner than by chance.

The lowest ordering of F2:
P1; a 9.757, b 9.793, c 11.879, α 73.6, β 79.4, γ 80.5
Zn 0.905 0.774 0.286
Zn 0.801 0.771 0.872
Sb 0.031 0.986 0.989
Sb 0.667 0.865 0.108
Sb 0.109 0.642 0.482
Sb 0.919 0.389 0.432
Sb 0.350 0.125 0.391
Sb 0.110 0.250 0.184
Sb 0.765 0.128 0.249
Sb 0.245 0.861 0.185
Sb 0.532 0.288 0.046
Sb 0.486 0.702 0.456
Sb 0.698 0.496 0.224
Sb 0.328 0.474 0.254
Sb 0.953 0.975 0.502
Sb 0.617 0.895 0.653
Sb 0.079 0.637 0.008
Sb 0.932 0.398 0.918
Sb 0.358 0.115 0.864
Sb 0.117 0.242 0.670
Sb 0.755 0.139 0.784
Sb 0.226 0.852 0.655
Sb 0.525 0.306 0.550
Sb 0.467 0.681 0.959
Sb 0.682 0.537 0.708
Sb 0.310 0.475 0.788
O 0.723 0.221 0.089
O 0.969 0.123 0.200
O 0.183 0.121 0.324
O 0.231 0.010 0.024
O 0.841 0.876 0.997
O 0.765 0.937 0.234
O 0.025 0.836 0.403
O 0.059 0.835 0.151
O 0.636 0.731 0.007
O 0.741 0.688 0.220
O 0.729 0.434 0.395
O 0.954 0.591 0.402
O 0.237 0.639 0.336
O 0.346 0.715 0.105
O 0.446 0.248 0.215
O 0.298 0.321 0.411
O 0.984 0.381 0.268
O 0.517 0.487 0.056
O 0.501 0.517 0.292
O 0.689 0.262 0.638
O 0.951 0.137 0.713
O 0.190 0.095 0.804
O 0.224 0.051 0.560
O 0.774 0.897 0.527
O 0.748 0.956 0.752
O 0.112 0.830 0.913
O 0.034 0.837 0.635
O 0.546 0.738 0.593
O 0.687 0.712 0.762
O 0.754 0.428 0.863
O 0.956 0.608 0.896
O 0.257 0.559 0.933
O 0.287 0.769 0.511
O 0.386 0.272 0.697
O 0.288 0.292 0.911
O 0.040 0.386 0.766
O 0.474 0.507 0.553
O 0.505 0.482 0.805
Zn has 5 O at 1.95–2.27 Å; Sb has 3 or 4 O at 1.92–2.27 Å.
Volume 16.60 Å³/atom. Energy +9.5 meV/atom.

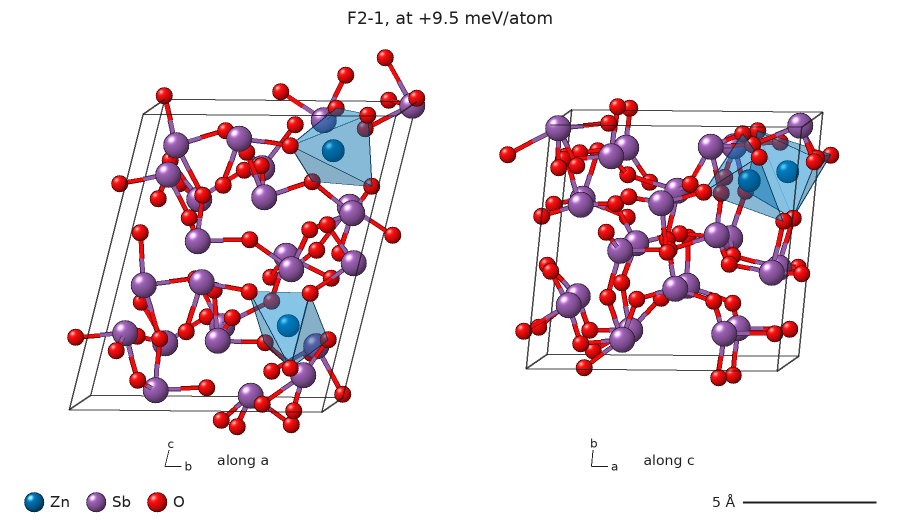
F2-1, at +9.5 meV/atom, seen along a (left) and along c (right), with its conventional cell outlined. Polyhedra are drawn round Zn.

The special quasirandom structure of F2, relaxed:
P1; a 9.932, b 9.947, c 11.783, α 76.8, β 72.2, γ 82.0
Zn 0.111 0.294 0.911
Zn 0.133 0.833 0.315
Sb 0.023 0.922 0.045
Sb 0.336 0.891 0.468
Sb 0.616 0.063 0.604
Sb 0.894 0.674 0.592
Sb 0.795 0.901 0.810
Sb 0.226 0.116 0.701
Sb 0.881 0.283 0.727
Sb 0.164 0.767 0.772
Sb 0.683 0.448 0.951
Sb 0.298 0.542 0.531
Sb 0.485 0.296 0.808
Sb 0.546 0.655 0.739
Sb 0.030 0.067 0.483
Sb 0.107 0.408 0.359
Sb 0.381 0.913 0.012
Sb 0.632 0.069 0.081
Sb 0.889 0.620 0.148
Sb 0.772 0.877 0.349
Sb 0.205 0.202 0.138
Sb 0.853 0.225 0.229
Sb 0.692 0.452 0.462
Sb 0.285 0.550 0.024
Sb 0.457 0.311 0.279
Sb 0.540 0.673 0.200
O 0.692 0.307 0.844
O 0.890 0.078 0.754
O 0.871 0.850 0.649
O 0.031 0.744 0.997
O 0.057 0.164 0.069
O 0.953 0.326 0.847
O 0.160 0.963 0.581
O 0.205 0.934 0.822
O 0.206 0.380 0.010
O 0.285 0.231 0.793
O 0.595 0.243 0.650
O 0.417 0.055 0.612
O 0.336 0.753 0.625
O 0.281 0.634 0.858
O 0.724 0.592 0.800
O 0.703 0.680 0.578
O 0.613 0.974 0.776
O 0.483 0.488 0.941
O 0.505 0.482 0.704
O 0.730 0.287 0.384
O 0.895 0.033 0.307
O 0.899 0.805 0.199
O 0.950 0.773 0.418
O 0.124 0.236 0.472
O 0.031 0.265 0.264
O 0.183 0.869 0.129
O 0.184 0.998 0.353
O 0.268 0.467 0.399
O 0.274 0.352 0.228
O 0.535 0.246 0.117
O 0.463 0.962 0.129
O 0.460 0.725 0.051
O 0.263 0.731 0.429
O 0.734 0.598 0.310
O 0.730 0.692 0.080
O 0.669 0.018 0.235
O 0.496 0.499 0.452
O 0.538 0.481 0.184
Zn has 4 O at 1.89–2.14 Å; Sb has 3 or 4 O at 1.90–2.32 Å (uncounted ones from 2.32).
Volume 16.82 Å³/atom. Energy +46.7 meV/atom.

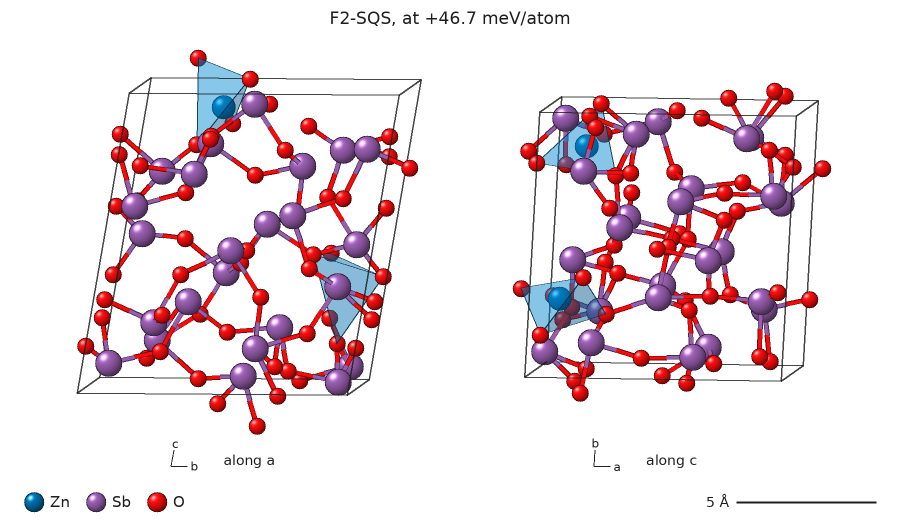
F2-SQS, at +46.7 meV/atom, seen along a (left) and along c (right), with its conventional cell outlined. Polyhedra are drawn round Zn.

## Framework F3

Framework F3 was taken from state S203. In its cell of 64 atoms, Zn and Sb share sites, which gives 325 arrangements. With the shared sites taken as alike it has space group P1, and 1 symmetry operations map the cell on itself. Symmetry leaves 325 distinct ones, and all were relaxed.

At 300 K, kT = 0.02585 eV. For F3, the 10 largest terms g exp(−ΔE/kT), with ΔE in eV for the cell of 64 atoms above its lowest ordering, and g the number of arrangements that an ordering stands for:
1 × exp(−0.0000/0.02585) = 1
1 × exp(−0.4232/0.02585) = 7.782e-08
1 × exp(−0.5904/0.02585) = 1.207e-10
1 × exp(−0.6054/0.02585) = 6.763e-11
1 × exp(−0.6110/0.02585) = 5.439e-11
1 × exp(−0.6152/0.02585) = 4.619e-11
1 × exp(−0.6173/0.02585) = 4.267e-11
1 × exp(−0.6195/0.02585) = 3.923e-11
1 × exp(−0.6271/0.02585) = 2.922e-11
1 × exp(−0.6420/0.02585) = 1.637e-11
The other 315 orderings add 3.953e-11.
Z = 1, so F = −kT ln Z = 0.0000 eV for the cell, or 0.00 meV/atom. The mean ΔE is 0.0000 eV, so S = ln Z + ⟨ΔE⟩/kT = 0.000 + 0.000 = 0.000 k for the cell, against ln 325 = 5.784 k for a random arrangement.

The lowest ordering of F3:
P1; a 9.617, b 9.848, c 12.270, α 67.7, β 75.5, γ 83.5
Zn 0.178 0.798 0.212
Zn 0.305 0.506 0.284
Sb 0.993 0.979 0.468
Sb 0.606 0.917 0.109
Sb 0.092 0.600 0.508
Sb 0.918 0.348 0.434
Sb 0.379 0.090 0.901
Sb 0.163 0.158 0.688
Sb 0.820 0.779 0.322
Sb 0.801 0.181 0.732
Sb 0.565 0.371 0.472
Sb 0.450 0.745 0.459
Sb 0.676 0.595 0.667
Sb 0.986 0.954 0.986
Sb 0.629 0.963 0.627
Sb 0.077 0.565 0.061
Sb 0.930 0.350 0.917
Sb 0.365 0.142 0.375
Sb 0.174 0.158 0.168
Sb 0.839 0.704 0.843
Sb 0.805 0.174 0.222
Sb 0.202 0.792 0.709
Sb 0.532 0.313 0.038
Sb 0.405 0.678 0.979
Sb 0.668 0.570 0.175
Sb 0.346 0.427 0.772
O 0.735 0.307 0.567
O 0.981 0.247 0.601
O 0.242 0.023 0.841
O 0.209 0.006 0.617
O 0.775 0.995 0.479
O 0.760 0.988 0.218
O 0.993 0.789 0.449
O 0.983 0.783 0.195
O 0.536 0.762 0.584
O 0.689 0.742 0.225
O 0.743 0.464 0.353
O 0.969 0.538 0.425
O 0.242 0.659 0.360
O 0.255 0.751 0.556
O 0.452 0.257 0.739
O 0.237 0.310 0.365
O 0.986 0.059 0.802
O 0.485 0.530 0.534
O 0.502 0.492 0.303
O 0.741 0.287 0.040
O 0.980 0.233 0.086
O 0.239 0.036 0.332
O 0.235 0.998 0.109
O 0.780 0.943 0.985
O 0.760 0.006 0.713
O 0.043 0.769 0.956
O 0.003 0.768 0.704
O 0.543 0.745 0.084
O 0.696 0.761 0.718
O 0.807 0.520 0.816
O 0.985 0.526 0.937
O 0.267 0.546 0.962
O 0.257 0.650 0.130
O 0.497 0.215 0.213
O 0.272 0.263 0.929
O 0.988 0.067 0.290
O 0.523 0.506 0.050
O 0.515 0.497 0.800
Zn has 4 O at 1.91–2.05 Å; Sb has 3 or 4 O at 1.90–2.36 Å (uncounted ones from 2.45).
Volume 16.26 Å³/atom. Energy +1.9 meV/atom.

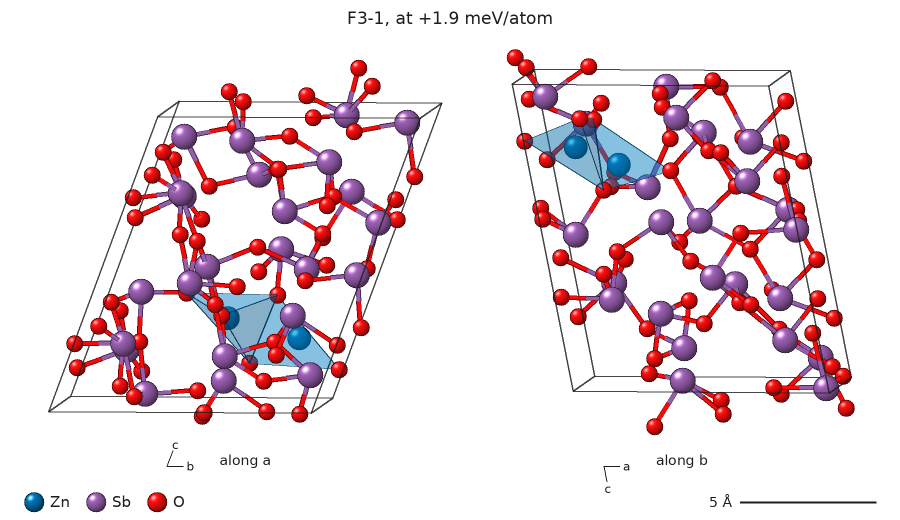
F3-1, at +1.9 meV/atom, seen along a (left) and along b (right), with its conventional cell outlined. Polyhedra are drawn round Zn.

The special quasirandom structure of F3, relaxed:
P1; a 9.751, b 9.764, c 12.046, α 72.3, β 73.9, γ 84.6
Zn 0.091 0.629 0.987
Zn 0.155 0.838 0.692
Sb 0.982 0.972 0.480
Sb 0.634 0.916 0.106
Sb 0.070 0.605 0.551
Sb 0.922 0.361 0.422
Sb 0.396 0.094 0.875
Sb 0.174 0.193 0.653
Sb 0.820 0.771 0.321
Sb 0.812 0.193 0.726
Sb 0.192 0.791 0.199
Sb 0.579 0.360 0.486
Sb 0.424 0.706 0.478
Sb 0.703 0.559 0.705
Sb 0.298 0.464 0.319
Sb 0.028 0.973 0.940
Sb 0.600 0.930 0.610
Sb 0.914 0.381 0.939
Sb 0.374 0.095 0.394
Sb 0.158 0.160 0.172
Sb 0.816 0.804 0.814
Sb 0.810 0.159 0.235
Sb 0.528 0.296 0.058
Sb 0.413 0.658 0.945
Sb 0.653 0.569 0.159
Sb 0.342 0.425 0.789
O 0.747 0.294 0.564
O 0.988 0.256 0.589
O 0.242 0.044 0.821
O 0.226 0.027 0.591
O 0.775 0.947 0.481
O 0.761 0.973 0.225
O 0.040 0.792 0.435
O 0.995 0.779 0.194
O 0.515 0.776 0.580
O 0.713 0.736 0.209
O 0.748 0.464 0.362
O 0.987 0.539 0.427
O 0.256 0.551 0.454
O 0.237 0.704 0.595
O 0.469 0.257 0.731
O 0.284 0.272 0.435
O 0.996 0.097 0.784
O 0.508 0.520 0.554
O 0.493 0.510 0.310
O 0.732 0.288 0.060
O 0.978 0.213 0.094
O 0.231 0.041 0.333
O 0.220 0.995 0.106
O 0.798 0.957 0.970
O 0.763 0.007 0.718
O 0.062 0.812 0.867
O 0.966 0.804 0.668
O 0.556 0.747 0.076
O 0.675 0.761 0.723
O 0.780 0.524 0.845
O 0.928 0.521 0.017
O 0.272 0.543 0.924
O 0.233 0.716 0.056
O 0.468 0.241 0.232
O 0.294 0.253 0.936
O 0.984 0.055 0.295
O 0.482 0.496 0.065
O 0.520 0.488 0.814
Zn has 4 O at 1.88–2.14 Å; Sb has 3 or 4 O at 1.91–2.33 Å (uncounted ones from 2.34).
Volume 16.41 Å³/atom. Energy +23.3 meV/atom.

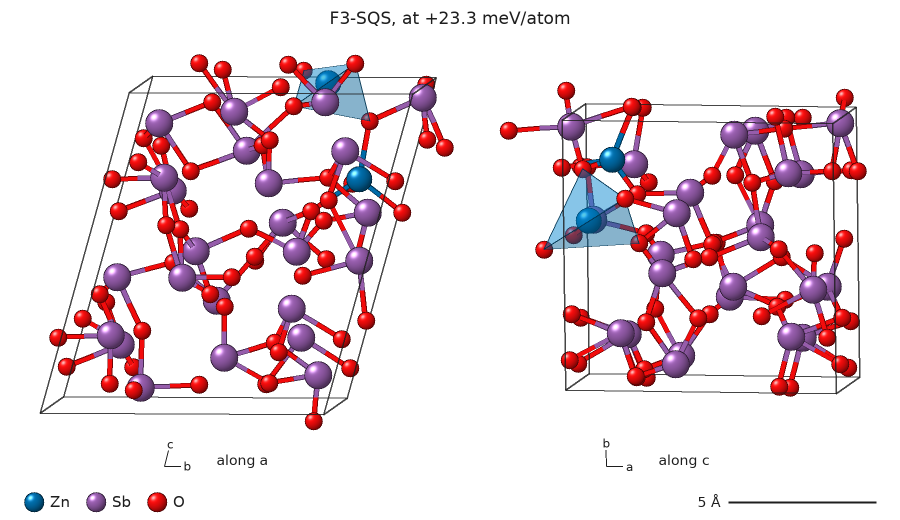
F3-SQS, at +23.3 meV/atom, seen along a (left) and along c (right), with its conventional cell outlined. Polyhedra are drawn round Zn where four to nine neighbours enclose it.

## Competing phases

43 phases of these elements were relaxed in the same potential. They are known or predicted structures, some with an element swapped. The lowest mixture of them with the composition ZnSb12O19, by shares of the atoms, with formation energies in eV per atom:
0.2188 of ZnSb2O4 (P42/mbc), -1.5514
0.7812 of Sb2O3 (Fd-3m), -1.4518
The mixture's formation energy is -1.4736 and that of the lowest state of ZnSb12O19 is -1.4181 eV per atom, so the crystal lies 55.5 meV/atom above the mixture at 0 K, without zero-point energy. At 0 K in this potential, ZnSb12O19 is unstable against decomposition into ZnSb2O4 and Sb2O3. A competing phase that the list lacks would raise that height.

Other phases, with the space group that each started in, its formation energy in eV per atom and its height in meV per atom above that mixture's plane, which isn't unique, as the mixture has fewer phases than elements:
Sb (R-3m) 0.000, 0
Sb2O3 (Pccn) -1.446, +6
Zn7Sb2O12 (Cmme) -1.754, +23
Sb2O3 (P21/c) -1.424, +28
ZnO (P63mc) -1.772, +28
Sb2O3 (P212121) -1.416, +36
Zn7Sb2O12 (C2/c) -1.736, +41
ZnO (F-43m) -1.757, +43
Sb (Pm-3m) 0.044, +44
Sb (Pmma) 0.044, +44
ZnSb2O4 (P21/c) -1.506, +45
Zn7Sb2O12 (P-1) -1.729, +47
SbO2 (C2/c) -1.560, +53
ZnSb2O6 (P42/mnm) -1.690, +54
SbO2 (Pna21) -1.555, +58
ZnO (P42/mnm) -1.739, +62
SbO2 (Pnna) -1.551, +62
Sb4O7 (P-1) -1.462, +78
ZnO (P63/mmc) -1.716, +84
ZnSb2O6 (P-31m) -1.619, +126
Sb6O13 (P21/m) -1.456, +199
Sb6O13 (Imm2) -1.456, +199
Sb2O5 (C2/c) -1.471, +257
ZnSb2 (P21/c) -0.075, +319
ZnSb2 (P43212) -0.061, +333
ZnSb2 (P41212) -0.061, +333
ZnSb (Pbca) -0.098, +492
ZnSb (Pnnm) -0.087, +503
Sb3O8 (P2/c) -1.245, +515
Zn6Sb5 (R-3c) -0.074, +571
Zn13Sb10 (P-1) -0.079, +588
Zn3Sb2 (C2/m) -0.063, +645
Zn3Sb2 (P42/nmc) -0.055, +654
Zn3Sb2 (Ia-3) -0.028, +680
Zn3Sb2 (P-3m1) -0.012, +697
Zn (P63/mmc) 0.000, +1181
Zn (R-3m) 0.007, +1188
Zn (Fm-3m) 0.026, +1207
O2 (C2/m) 0.000, +2420
O2 (P41212) 0.003, +2423

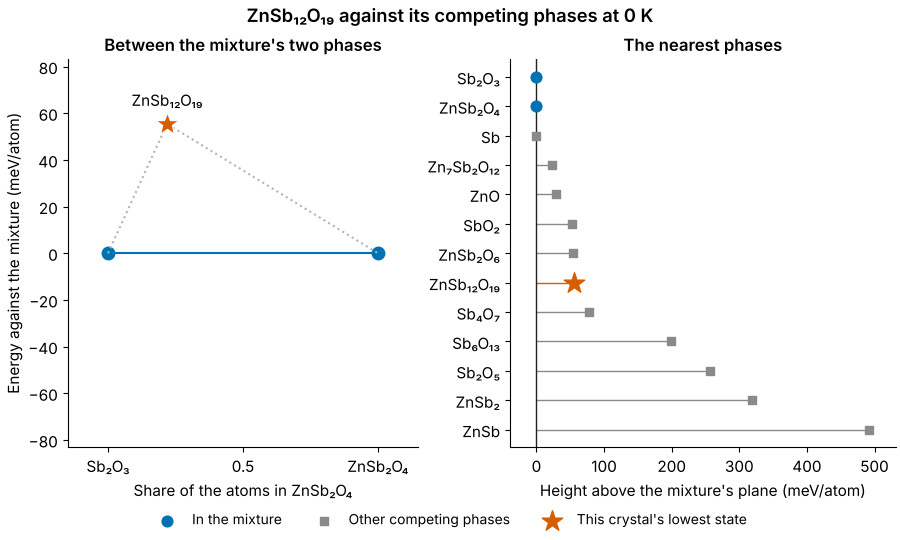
At 0 K the lowest state of ZnSb12O19 lies 55.5 meV/atom above the lowest mixture of the competing phases that were tried, which by shares of the atoms is 78% Sb2O3 and 22% ZnSb2O4. On the right, the lowest form of each nearby phase is set against a plane through the mixture's energies. With fewer phases than elements that plane isn't unique, so the other phases' heights depend on its choice.

## The polymorphs against temperature

A polymorph is one ordered structure, or one framework with all its orderings, and states of nearly the same structure count as one. Its free energy is its static energy, with the free energy of its own orderings if it has any, plus harmonic vibrations, which for a framework are interpolated between those of up to three orderings. The symmetry copies of a framework's lowest ordering don't count as entropy in it, though some may remain where its symmetry wasn't found. Polymorphs don't mix: at each temperature the crystal takes the one of lowest free energy. The harmonic estimate flatters floppy frameworks, above all when hot, and knows nothing of melting. Orderings are worked out for only a few frameworks at most, so any other polymorph has no entropy of mixing, and its free energy is an upper bound.

The polymorphs in order of free energy at 300 K, with the space group (at a tolerance of its own, so it can differ from the other tables') and the volume in Å³/atom of the lowest state, and the energy in meV per atom above the products: static, and then the free energy at 100, 300, 600 and 900 K:
S1, P1, 16.70: +55.5; +54.4, +52.2, +49.0, +45.7 (orderings of one framework, which takes in F1)
S4, P1, 16.79: +57.9; +56.2, +53.6, +49.3, +45.0 (orderings of one framework, which takes in F2)
F3, P1, 16.26: +57.3; +56.0, +54.1, +51.1, +48.0 (orderings of one framework)
S153, P1, 17.44: +66.8; +65.0, +61.4, +56.0, +50.5
S144, P1, 17.41: +66.5; +64.8, +61.7, +56.9, +52.0
S213, P1, 17.16: +67.9; +66.5, +64.0, +59.9, +55.9
S305, P1, 17.45: +69.5; +67.5, +64.5, +59.6, +54.7
S233, P1, 16.05: +68.4; +66.6, +65.1, +62.3, +59.5
S380, P1, 17.18: +71.5; +69.1, +65.5, +59.6, +53.7
S337, P1, 17.15: +70.4; +68.6, +65.7, +61.0, +56.3
S366, P1, 15.92: +71.0; +68.8, +66.8, +63.3, +59.6
S450, P1, 17.25: +73.0; +71.0, +67.8, +62.7, +57.6
S500, P1, 17.35: +74.5; +72.3, +68.3, +62.0, +55.8
S509, P1, 17.19: +74.7; +72.5, +68.7, +62.6, +56.6
S412, P1, 15.87: +72.0; +70.2, +68.7, +66.0, +63.1 (vibrations borrowed from the most alike state)
S687, P1, 15.94: +80.7; +78.4, +76.9, +74.0, +70.9 (vibrations borrowed from the most alike state)

Would ZnSb12O19 split into other compounds? At each temperature in K, its lowest polymorph, that polymorph's free energy in meV per atom above the products', so that it splits where this is positive, and the reaction:
0 (static): S1, +55.5; ZnSb12O19 → ZnSb2O4 + 5 Sb2O3
100: S1, +54.4; ZnSb12O19 → ZnSb2O4 + 5 Sb2O3
200: S1, +53.4; ZnSb12O19 → ZnSb2O4 + 5 Sb2O3
300: S1, +52.2; ZnSb12O19 → ZnSb2O4 + 5 Sb2O3
450: S1, +50.6; ZnSb12O19 → ZnSb2O4 + 5 Sb2O3
600: S1, +49.0; ZnSb12O19 → ZnSb2O4 + 5 Sb2O3
750: S4, +47.1; ZnSb12O19 → ZnSb2O4 + 5 Sb2O3
900: S4, +45.0; ZnSb12O19 → ZnSb2O4 + 5 Sb2O3

In this potential, at 100, 200, 300, 450, 600, 750 and 900 K ZnSb12O19 is unstable, and would split into Sb2O3 and ZnSb2O4. The products are the lowest mixture of the competing phases at each temperature, as ordered harmonic solids or ideal gases at 1 bar. There are no liquids, so a temperature at which a gas appears is rough. They form no solid solutions, which flatters a hot crystal. Nothing here says how fast it would split.

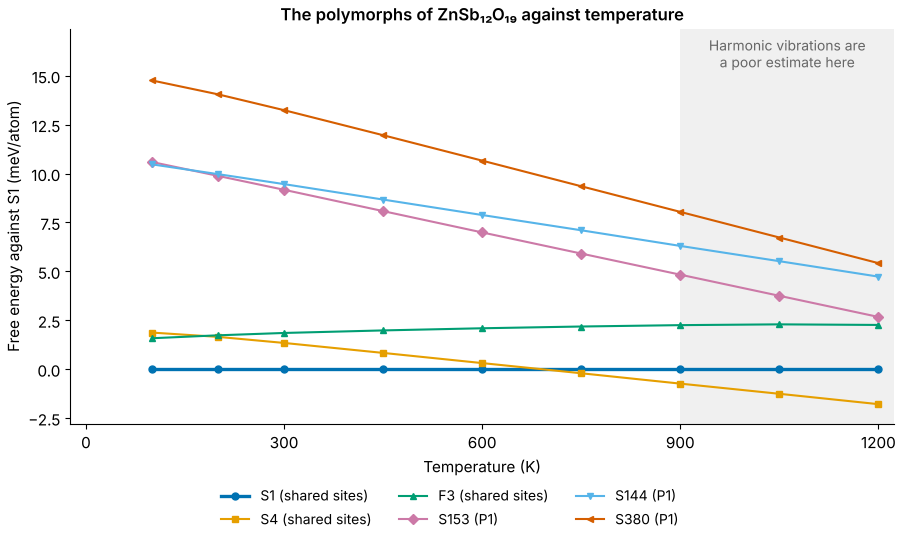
The free energies of the 6 polymorphs that come nearest to the lowest at some temperature up to 900 K, each with harmonic vibrations and any orderings of its own. The lowest is S1 from 100 to 600 K and S4 from 750 to 900 K. The next is S4 at 300 K, 1.3 meV/atom higher, and S1 at 900 K, 0.7 meV/atom higher.

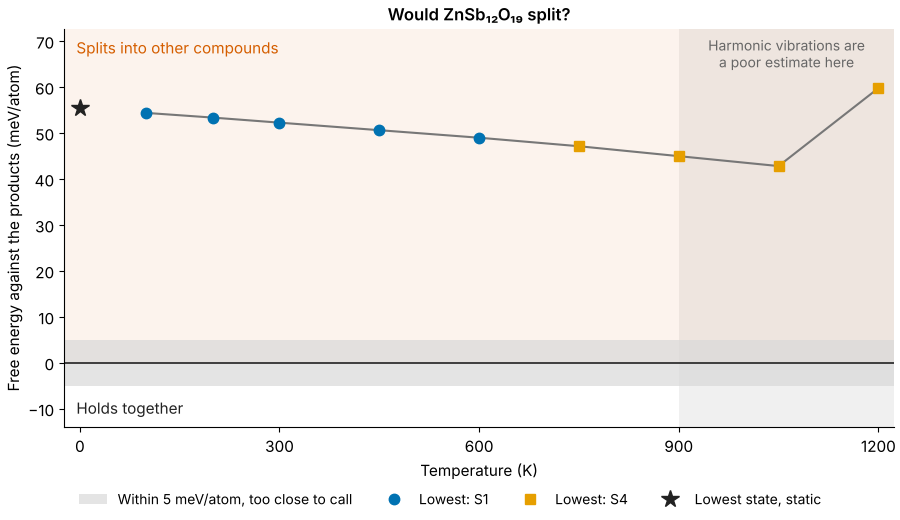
The free energy of the lowest polymorph against the lowest products at each temperature, in the learned potential with harmonic vibrations on both sides. It lies at +52.2 meV/atom at 300 K and +45.0 at 900 K. The products are Sb2O3 and ZnSb2O4 at 300 K, and the same at 900 K. By 1200 K they are ZnSb2O4 and Sb4O6 gas. They form no solid solutions, and nothing is allowed to melt.
